# Growing a film: the amorphous limit and substrates: K3TaNbRuO9, polymorph F1

The nominal charges in K3TaNbRuO9 are K +1, Ta +5, Nb +5, Ru +5 and O -2.

Five copies of S1, of 120 atoms each, were melted in the learned potential at 4000 K, which is superheated and no melting point, and held there for 8 ps. Each liquid was relaxed as it stood, and also cooled from 3000 to 800 K at 68.8 K/ps and then relaxed.

To melt it, the crystal was expanded and heated in steps. The slowest element's mean square displacement in each step, as the median of the five, and then in each held liquid over its second half:
```
1200 K  0.20 Å²
1600 K  0.21 Å²
2000 K  0.23 Å²
2500 K  0.29 Å²
3200 K  0.58 Å²
4000 K  6.15 Å²
in the liquids: 9.8 10.6 8.7 17.3 12.2 Å²
```

Energies in meV/atom at 0 K. Strongest Bragg peak (S1 has 1.00; above 0.5 not counted as a glass). Share of the nominal anions bonded to another one.
```
melt  quench   E - E(S1)  V/V(S1)  Bragg peak  paired anions
   1  at once     +204.9     1.33        0.14           0.06
   2  at once     +205.8     1.32        0.11           0.06
   3  at once     +242.6     1.35        0.18           0.11
   4  at once     +218.5     1.35        0.14           0.08
   5  at once     +203.9     1.34        0.12           0.06
   1  cooled      +146.6     1.36        0.18           0.00
   2  cooled      +146.2     1.33        0.20           0.00
   3  cooled      +159.3     1.37        0.19           0.00
   4  cooled      +147.9     1.35        0.14           0.00
   5  cooled      +134.2     1.35        0.18           0.00
at once: 5 glasses, lowest +203.9, mean +215.1, standard deviation 16.5
cooled: 5 glasses, lowest +134.2, mean +146.8, standard deviation 8.9
```

The samples are small and were cooled in picoseconds, so a real amorphous film would lie lower, and the limit is an upper bound. The standard deviation is between melts, and leaves out the error of the potential. Only lattices were compared, with nothing calculated of the interface or of reactions at it. Matches in large cells often arise by chance. The potential's own check rates its energies of these glasses as unusually uncertain.

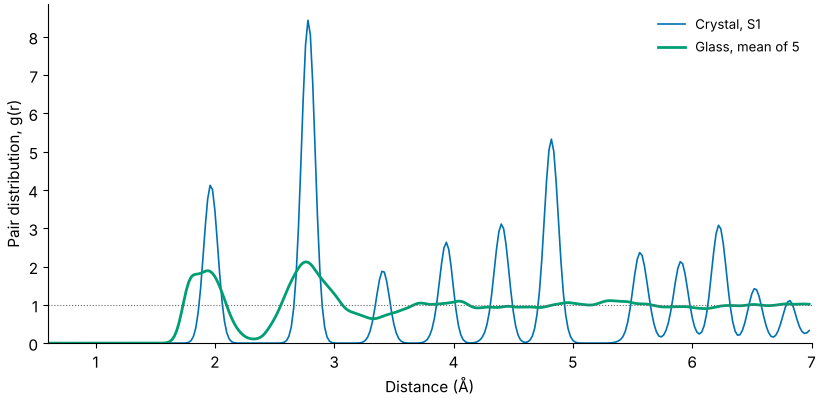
The pair distribution of all atoms in S1 and in the cooled glasses, broadened by 0.05 Å.

Each close polymorph's matches follow. Planes are indexed in the conventional cell on the first line, and a positive strain stretches the film.

```
F1: Pm-3m, a b c 3.950 3.950 3.950, angles 90.0 90.0 90.0, from DFT, at this ordering's positions with shared sites taken as one
substrate  face        film plane  cells, film:substrate  area (Å²)  film's strains (%)
GaP        (0 0 1)     (1 0 0)                       1:1       14.8  -2.63 -2.63
Si         (0 0 1)     (1 0 0)                       1:1       14.8  -2.71 -2.71
NaCl       (0 0 1)     (1 0 0)                       1:1       15.4  -0.63 -0.63
LiF        (0 0 1)     (1 0 0)                       1:2       15.8  +0.69 +0.69
KTaO3      (0 0 1)     (1 0 0)                       1:1       15.9  +0.81 +0.81
GaAs       (0 0 1)     (1 0 0)                       1:1       16.0  +1.13 +1.13
substrates that match: 11 of 29, the first 6 shown
```

```
F2: Cmmm, a b c 5.655 22.697 3.954, angles 90.0 90.0 90.0, from DFT, at this ordering's positions with shared sites taken as one
substrate  face        film plane  cells, film:substrate  area (Å²)  film's strains (%)
SrTiO3     (1 1 0)     (0 1 0)                       1:1       21.5  -1.44 -2.55
KTaO3      (1 1 0)     (0 1 0)                       1:1       22.4  +0.70 -0.42
GaAs       (1 1 0)     (0 1 0)                       1:1       22.6  +1.03 -0.10
Ge         (1 1 0)     (0 1 0)                       1:1       22.6  +1.11 -0.02
NaCl       (0 0 1)     (1 1 0)                       1:3       46.2  +0.69 -0.73
MgAl2O4    (1 1 0)     (0 1 0)                       2:1       46.0  +1.97 +0.83
substrates that match: 12 of 29, the first 6 shown
```

```
F3: P6_3/mmc, a b c 5.723 5.723 14.057, angles 90.0 90.0 120.0, from DFT, at this ordering's positions with shared sites taken as one
substrate  face        film plane  cells, film:substrate  area (Å²)  film's strains (%)
ZnO        (0 0 0 1)   (0 0 1)                       1:3       27.1  -2.23 -2.23
Pt         (1 1 1)     (0 0 1)                       1:4       26.7  -2.93 -2.93
MgAl2O4    (1 1 1)     (0 0 1)                       1:1       28.2  -0.37 -0.37
Au         (1 1 1)     (0 0 1)                       1:4       29.2  +1.38 +1.38
KTaO3      (1 1 1)     (0 0 1)                       1:1       27.5  -1.61 -1.61
LiF        (0 0 1)     (1 0 0)                      1:10       79.1  +0.03 -1.73
substrates that match: 9 of 29, the first 6 shown
```

Those substrates' conventional cells, in Å, as relaxed in r²SCAN+rVV10:
```
GaP      F-43m     5.439 5.439 5.439
Si       Fd-3m     5.434 5.434 5.434
NaCl     Fm-3m     5.551 5.551 5.551
LiF      Fm-3m     3.977 3.977 3.977
KTaO3    Pm-3m     3.982 3.982 3.982
GaAs     F-43m     5.649 5.649 5.649
SrTiO3   Pm-3m     3.897 3.897 3.897
Ge       Fd-3m     5.654 5.654 5.654
MgAl2O4  Fd-3m     8.064 8.064 8.064
ZnO      P6_3mc    3.231 3.231 5.201
Pt       Fm-3m     3.929 3.929 3.929
Au       Fm-3m     4.103 4.103 4.103
```
